# Local structure and the atoms' vibrations: Zn3Ag2As2O9, polymorph F2

The nominal charges in Zn3Ag2As2O9 are Zn +2, Ag +1, As +5 and O -2.

The phonons here are calculated in the learned interatomic potential that was used for the structure search.

Total scattering and X-ray absorption fine structure see distances between atoms, blurred by vibration. Neighbours tend to move together, so the blur is less than their separate motions would give. For two atoms joined by the unit vector d, the mean square relative displacement is σ² = d·U₁·d + d·U₂·d − 2⟨(d·u₁)(d·u₂)⟩, where U is an atom's own mean square displacement and the last term is summed over all the phonons with their phases.

Polymorph F2's values are those of ordering F2-1 (P2_1, 64 atoms) alone. It stands for 100% of the weight at 300 K, which is its own and that of any other orderings that weren't calculated and are assigned to it. It is periodic, so disorder among the sites isn't included.

## Polymorph F2

The phonons are the learned potential's, from a supercell of 3392 atoms and a mesh of 8×6×6 wave vectors. Distances are those of its static structure, with no thermal expansion.

### Near contacts

Each row is a set of contacts that symmetry makes equal, in the first shell of its two elements. Two elements are listed if their shortest distance is within 1.25 times the larger of their nearest-neighbour distances. A shell ends at the widest gap in their distances that begins within 1.35 times the shortest. σ² is in Å². The last column is the share of the two atoms' separate motion at 300 K that their moving together removes.

| Pair | Length (Å) | In the primitive cell | σ² at 20 K | σ² at 100 K | σ² at 200 K | σ² at 300 K | σ² at 450 K | σ² at 600 K | Correlation |
| --- | --- | --- | --- | --- | --- | --- | --- | --- | --- |
| Zn–O | 1.907 | 2 | 0.0025 | 0.0025 | 0.0028 | 0.0032 | 0.0041 | 0.0051 | 80% |
| Zn–O | 1.915 | 2 | 0.0025 | 0.0026 | 0.0028 | 0.0033 | 0.0041 | 0.0052 | 79% |
| Zn–O | 1.917 | 2 | 0.0026 | 0.0026 | 0.0028 | 0.0033 | 0.0041 | 0.0051 | 83% |
| Zn–O | 1.925 | 2 | 0.0026 | 0.0026 | 0.0029 | 0.0034 | 0.0044 | 0.0055 | 78% |
| Zn–O | 1.936 | 2 | 0.0027 | 0.0028 | 0.0031 | 0.0036 | 0.0046 | 0.0057 | 81% |
| Zn–O | 1.945 | 2 | 0.0027 | 0.0028 | 0.0031 | 0.0037 | 0.0048 | 0.0060 | 76% |
| Zn–O | 1.956 | 2 | 0.0027 | 0.0028 | 0.0033 | 0.0039 | 0.0051 | 0.0065 | 77% |
| Zn–O | 1.963 | 2 | 0.0028 | 0.0029 | 0.0034 | 0.0041 | 0.0054 | 0.0068 | 82% |
| Zn–O | 1.965 | 2 | 0.0028 | 0.0030 | 0.0035 | 0.0044 | 0.0058 | 0.0073 | 78% |
| Zn–O | 1.969 | 2 | 0.0029 | 0.0030 | 0.0034 | 0.0042 | 0.0055 | 0.0069 | 78% |
| Zn–O | 1.979 | 2 | 0.0029 | 0.0030 | 0.0035 | 0.0043 | 0.0057 | 0.0072 | 76% |
| Zn–O | 1.987 | 2 | 0.0028 | 0.0030 | 0.0036 | 0.0045 | 0.0059 | 0.0075 | 79% |
| Zn–O | 1.990 | 2 | 0.0031 | 0.0032 | 0.0037 | 0.0046 | 0.0061 | 0.0077 | 75% |
| Zn–O | 1.995 | 2 | 0.0031 | 0.0033 | 0.0039 | 0.0048 | 0.0064 | 0.0081 | 75% |
| Zn–O | 2.000 | 2 | 0.0032 | 0.0033 | 0.0039 | 0.0049 | 0.0065 | 0.0083 | 76% |
| Zn–O | 2.003 | 2 | 0.0029 | 0.0032 | 0.0039 | 0.0049 | 0.0066 | 0.0084 | 77% |
| Zn–O | 2.005 | 2 | 0.0032 | 0.0034 | 0.0041 | 0.0051 | 0.0068 | 0.0087 | 74% |
| Zn–O | 2.005 | 2 | 0.0029 | 0.0031 | 0.0037 | 0.0046 | 0.0061 | 0.0078 | 71% |
| Zn–O | 2.010 | 2 | 0.0030 | 0.0033 | 0.0042 | 0.0053 | 0.0072 | 0.0092 | 77% |
| Zn–O | 2.031 | 2 | 0.0033 | 0.0036 | 0.0044 | 0.0055 | 0.0075 | 0.0097 | 74% |
| Zn–O | 2.066 | 2 | 0.0037 | 0.0042 | 0.0057 | 0.0075 | 0.0105 | 0.0136 | 76% |
| Zn–O | 2.066 | 2 | 0.0036 | 0.0040 | 0.0052 | 0.0068 | 0.0094 | 0.0122 | 64% |
| Zn–O | 2.067 | 2 | 0.0037 | 0.0044 | 0.0061 | 0.0081 | 0.0114 | 0.0148 | 72% |
| Zn–O | 2.075 | 2 | 0.0033 | 0.0038 | 0.0050 | 0.0066 | 0.0091 | 0.0118 | 61% |
| Zn–O | 2.110 | 2 | 0.0039 | 0.0045 | 0.0061 | 0.0081 | 0.0114 | 0.0148 | 59% |
| As–O | 1.660 | 2 | 0.0015 | 0.0015 | 0.0015 | 0.0015 | 0.0017 | 0.0019 | 92% |
| As–O | 1.673 | 2 | 0.0015 | 0.0015 | 0.0015 | 0.0016 | 0.0018 | 0.0020 | 89% |
| As–O | 1.675 | 2 | 0.0015 | 0.0015 | 0.0015 | 0.0016 | 0.0018 | 0.0020 | 90% |
| As–O | 1.677 | 2 | 0.0015 | 0.0015 | 0.0015 | 0.0016 | 0.0018 | 0.0020 | 87% |
| As–O | 1.677 | 2 | 0.0015 | 0.0015 | 0.0015 | 0.0016 | 0.0018 | 0.0020 | 86% |
| As–O | 1.680 | 2 | 0.0015 | 0.0015 | 0.0016 | 0.0016 | 0.0018 | 0.0021 | 90% |
| As–O | 1.680 | 2 | 0.0015 | 0.0015 | 0.0015 | 0.0016 | 0.0018 | 0.0020 | 90% |
| As–O | 1.680 | 2 | 0.0015 | 0.0015 | 0.0015 | 0.0016 | 0.0018 | 0.0021 | 90% |
| As–O | 1.685 | 2 | 0.0015 | 0.0015 | 0.0015 | 0.0016 | 0.0018 | 0.0021 | 91% |
| As–O | 1.686 | 2 | 0.0016 | 0.0016 | 0.0016 | 0.0017 | 0.0019 | 0.0022 | 91% |
| As–O | 1.689 | 2 | 0.0016 | 0.0016 | 0.0016 | 0.0017 | 0.0019 | 0.0021 | 90% |
| As–O | 1.693 | 2 | 0.0016 | 0.0016 | 0.0016 | 0.0017 | 0.0019 | 0.0022 | 91% |
| As–O | 1.693 | 2 | 0.0016 | 0.0016 | 0.0016 | 0.0017 | 0.0019 | 0.0022 | 89% |
| As–O | 1.698 | 2 | 0.0016 | 0.0016 | 0.0016 | 0.0017 | 0.0019 | 0.0022 | 89% |
| As–O | 1.703 | 2 | 0.0016 | 0.0016 | 0.0017 | 0.0017 | 0.0020 | 0.0023 | 89% |
| As–O | 1.710 | 2 | 0.0016 | 0.0016 | 0.0016 | 0.0017 | 0.0020 | 0.0023 | 91% |
| Ag–O | 2.293 | 2 | 0.0036 | 0.0043 | 0.0058 | 0.0077 | 0.0109 | 0.0141 | 68% |
| Ag–O | 2.327 | 2 | 0.0040 | 0.0055 | 0.0083 | 0.0115 | 0.0165 | 0.0217 | 63% |
| Ag–O | 2.354 | 2 | 0.0039 | 0.0052 | 0.0079 | 0.0109 | 0.0157 | 0.0207 | 62% |
| Ag–O | 2.356 | 2 | 0.0041 | 0.0050 | 0.0070 | 0.0095 | 0.0135 | 0.0176 | 64% |
| Ag–O | 2.374 | 2 | 0.0050 | 0.0063 | 0.0096 | 0.0133 | 0.0193 | 0.0254 | 77% |
| Ag–O | 2.381 | 2 | 0.0042 | 0.0059 | 0.0091 | 0.0128 | 0.0184 | 0.0242 | 53% |
| Ag–O | 2.387 | 2 | 0.0041 | 0.0052 | 0.0077 | 0.0105 | 0.0150 | 0.0197 | 61% |
| Ag–O | 2.406 | 2 | 0.0050 | 0.0081 | 0.0134 | 0.0191 | 0.0279 | 0.0368 | 54% |
| Ag–O | 2.486 | 2 | 0.0052 | 0.0084 | 0.0140 | 0.0200 | 0.0293 | 0.0388 | 38% |
| Ag–O | 2.508 | 2 | 0.0054 | 0.0084 | 0.0140 | 0.0201 | 0.0294 | 0.0388 | 35% |
| Ag–O | 2.560 | 2 | 0.0059 | 0.0099 | 0.0169 | 0.0242 | 0.0356 | 0.0471 | 38% |
| Ag–O | 2.571 | 2 | 0.0075 | 0.0158 | 0.0285 | 0.0417 | 0.0618 | 0.0820 | 42% |
| Ag–O | 2.574 | 2 | 0.0074 | 0.0159 | 0.0287 | 0.0420 | 0.0623 | 0.0827 | 16% |
| Ag–O | 2.584 | 2 | 0.0060 | 0.0096 | 0.0162 | 0.0233 | 0.0343 | 0.0453 | 26% |
| Ag–O | 2.588 | 2 | 0.0062 | 0.0108 | 0.0186 | 0.0269 | 0.0396 | 0.0525 | 28% |
| Ag–O | 2.599 | 2 | 0.0060 | 0.0089 | 0.0146 | 0.0209 | 0.0306 | 0.0404 | 36% |
| Ag–O | 2.613 | 2 | 0.0057 | 0.0100 | 0.0173 | 0.0250 | 0.0368 | 0.0487 | 19% |
| Ag–O | 2.617 | 2 | 0.0064 | 0.0101 | 0.0171 | 0.0246 | 0.0361 | 0.0478 | 37% |
| Ag–O | 2.644 | 2 | 0.0075 | 0.0135 | 0.0237 | 0.0345 | 0.0510 | 0.0676 | 30% |
| Ag–O | 2.666 | 2 | 0.0070 | 0.0115 | 0.0197 | 0.0285 | 0.0420 | 0.0556 | 31% |
| Ag–O | 2.705 | 2 | 0.0049 | 0.0088 | 0.0152 | 0.0220 | 0.0323 | 0.0427 | 19% |
| Ag–O | 2.734 | 2 | 0.0054 | 0.0094 | 0.0161 | 0.0232 | 0.0341 | 0.0451 | 22% |
| Ag–O | 2.784 | 2 | 0.0089 | 0.0180 | 0.0327 | 0.0480 | 0.0713 | 0.0947 | 3% |
| Ag–O | 2.802 | 2 | 0.0050 | 0.0094 | 0.0165 | 0.0238 | 0.0351 | 0.0464 | 17% |
| Ag–Ag | 2.829 | 2 | 0.0029 | 0.0047 | 0.0084 | 0.0123 | 0.0183 | 0.0243 | 58% |
| Ag–Ag | 2.872 | 2 | 0.0031 | 0.0053 | 0.0095 | 0.0140 | 0.0207 | 0.0275 | 58% |
| Ag–Ag | 3.272 | 2 | 0.0041 | 0.0088 | 0.0166 | 0.0245 | 0.0366 | 0.0487 | 37% |
| Ag–Ag | 3.291 | 2 | 0.0075 | 0.0238 | 0.0465 | 0.0695 | 0.1040 | 0.1386 | 33% |

Where a shell is narrow, a measurement sees its thermal σ² and the static variance of its lengths added together. By kind, and split at any gap of over 0.2 Å, these are:

| Pair | Contacts in the primitive cell | Mean length (Å) | Static variance (Å²) | Thermal σ² at 20 K (Å²) | At 300 K | Range of lengths (Å) | Range of σ² at 300 K |
| --- | --- | --- | --- | --- | --- | --- | --- |
| Zn–O | 50 | 1.991 | 0.0029 | 0.0030 | 0.0049 | 1.907 to 2.110 | 0.0032 to 0.0081 |
| As–O | 32 | 1.685 | 0.0001 | 0.0015 | 0.0016 | 1.660 to 1.710 | 0.0015 to 0.0017 |
| Ag–O | 48 | 2.538 | 0.0214 | 0.0056 | 0.0227 | 2.293 to 2.802 | 0.0077 to 0.0480 |
| Ag–Ag from 2.83 Å | 4 | 2.851 | 0.0005 | 0.0030 | 0.0131 | 2.829 to 2.872 | 0.0123 to 0.0140 |
| Ag–Ag from 3.27 Å | 4 | 3.281 | 0.0001 | 0.0058 | 0.0470 | 3.272 to 3.291 | 0.0245 to 0.0695 |

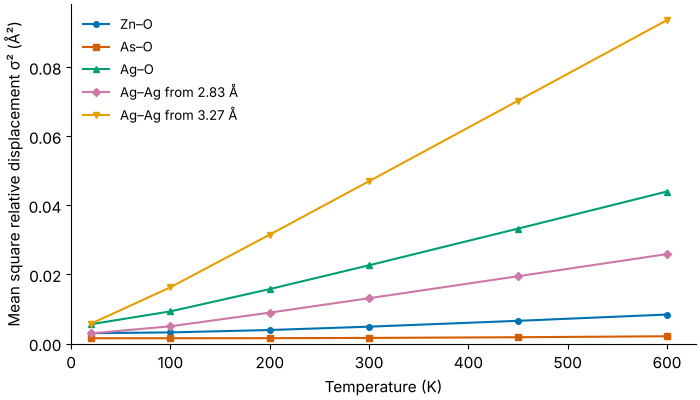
The mean σ² of each kind of near contact in F2. A stiff bond has a small value that rises slowly.

### Pair distribution

Every pair within 13.5 Å adds a Gaussian of variance σ² at its distance. With ρᵢⱼ(r) the pairs of two elements per Å and per atom, each counted from both of its atoms, ρ the atoms per Å³ and w an element's weight, G(r) = Σ wᵢ·wⱼ·ρᵢⱼ(r)/(⟨w⟩²·r) − 4πr·ρ. Here ρ = 1/12.838. For X-rays w is taken as the atomic number, and for neutrons it is the natural element's scattering length in pymatgen's table. At 300 K, in 1/Å²:

| r (Å) | X-rays | neutrons |
| --- | --- | --- |
| 1.20 | −1.17 | −1.17 |
| 1.30 | −1.27 | −1.27 |
| 1.40 | −1.37 | −1.37 |
| 1.50 | −1.47 | −1.47 |
| 1.60 | −1.06 | −0.71 |
| 1.70 | 1.72 | 4.04 |
| 1.80 | −1.54 | −1.39 |
| 1.90 | −0.37 | 0.52 |
| 2.00 | 0.10 | 1.34 |
| 2.10 | −1.18 | −0.68 |
| 2.20 | −1.64 | −1.52 |
| 2.30 | −1.39 | −1.32 |
| 2.40 | −1.28 | −1.15 |
| 2.50 | −1.43 | −1.20 |
| 2.60 | −1.43 | −0.70 |
| 2.70 | −1.05 | 0.85 |
| 2.80 | −0.67 | 0.89 |
| 2.90 | −0.17 | 0.21 |
| 3.00 | 0.58 | 0.24 |
| 3.10 | 1.17 | 0.42 |
| 3.20 | 1.63 | 0.54 |
| 3.30 | 1.88 | 0.56 |
| 3.40 | 1.54 | 0.34 |
| 3.50 | 1.81 | 0.36 |
| 3.60 | 2.37 | 0.49 |
| 3.70 | 2.25 | 0.43 |
| 3.80 | 1.83 | 0.33 |
| 3.90 | 1.12 | 0.18 |
| 4.00 | 0.42 | 0.13 |
| 4.10 | 0.10 | 0.20 |
| 4.20 | 0.03 | 0.29 |
| 4.30 | −0.54 | 0.12 |
| 4.40 | −1.31 | −0.21 |
| 4.50 | −1.79 | −0.56 |
| 4.60 | −2.03 | −0.74 |
| 4.70 | −2.07 | −0.74 |
| 4.80 | −1.96 | −0.64 |
| 4.90 | −1.60 | −0.38 |
| 5.00 | −1.00 | 0.01 |
| 5.10 | −0.44 | 0.22 |
| 5.20 | −0.02 | 0.22 |
| 5.30 | 0.24 | 0.19 |
| 5.40 | 0.29 | 0.05 |
| 5.50 | 0.23 | −0.15 |
| 5.60 | 0.30 | −0.27 |
| 5.70 | 0.89 | −0.18 |
| 5.80 | 1.40 | 0.01 |
| 5.90 | 1.04 | 0.02 |
| 6.00 | 0.41 | −0.07 |
| 6.10 | 0.19 | 0.02 |
| 6.20 | 0.17 | 0.11 |
| 6.30 | 0.14 | 0.08 |
| 6.40 | 0.08 | 0.05 |
| 6.50 | −0.01 | 0.01 |
| 6.60 | 0.01 | 0.01 |
| 6.70 | 0.07 | 0.08 |
| 6.80 | −0.03 | 0.13 |
| 6.90 | 0.05 | 0.20 |
| 7.00 | 0.37 | 0.28 |
| 7.10 | 0.68 | 0.33 |
| 7.20 | 0.95 | 0.46 |
| 7.30 | 1.02 | 0.62 |
| 7.40 | 0.61 | 0.54 |
| 7.50 | −0.13 | 0.17 |
| 7.60 | −0.75 | −0.22 |
| 7.70 | −1.05 | −0.36 |
| 7.80 | −1.26 | −0.35 |
| 7.90 | −1.43 | −0.33 |
| 8.00 | −1.29 | −0.24 |

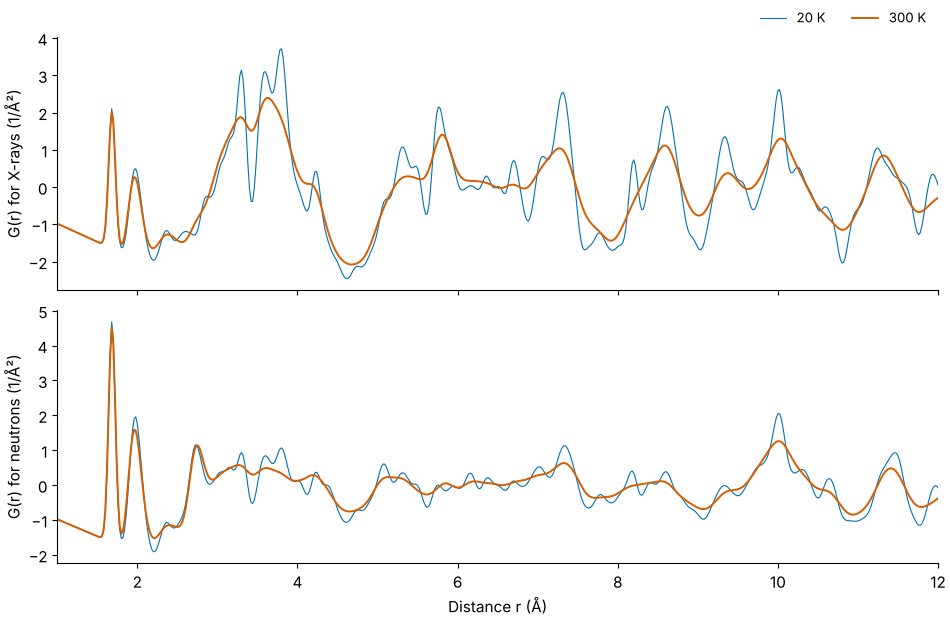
The reduced pair distribution function of F2 at 20 and 300 K, weighted for X-rays and for neutrons. The peaks' widths come from harmonic vibration alone, with no instrument's blur.

### Kinetic energies and isotopes

An atom's kinetic energy K is half of its share of every mode's energy, and its mean force constant is its mass times its mean square angular frequency. K exceeds the classical 3kT/2 by an amount that, when hot, goes as the force constant over the mass, so among one element's sites the stiffest draws the heavy isotopes most. Modes too soft to count elsewhere are given their classical energy here. For a nominal isotope one unit heavier than the element's mean mass m, whether or not it has one, ln β = (K/kT − 3/2)/(m + 1), to first order in the mass. For the first site below at 300 K that is (56.359/25.852 − 1.5)/(16.00 + 1) = 40.01×10⁻³. Between two phases at equilibrium the difference of their 1000 ln β is the vibrational part of the fractionation, per thousand. In the heaviest elements the nucleus's size matters more.

| Element | Atoms | Nearest neighbour (Å) | K at 20 K (meV) | K at 300 K | K at 600 K | Force constant (N/m) | 1000 ln β at 300 K | At 600 K |
| --- | --- | --- | --- | --- | --- | --- | --- | --- |
| O | 2 | 1.689 | 42.531 | 56.359 | 87.462 | 264 | 40.01 | 11.27 |
| O | 2 | 1.698 | 43.116 | 56.397 | 87.425 | 262 | 40.09 | 11.23 |
| O | 2 | 1.686 | 43.227 | 56.990 | 87.850 | 275 | 41.44 | 11.71 |
| O | 2 | 1.660 | 39.431 | 55.381 | 87.081 | 256 | 37.78 | 10.84 |
| O | 2 | 1.693 | 43.168 | 56.272 | 87.336 | 260 | 39.81 | 11.13 |
| O | 2 | 1.675 | 43.487 | 57.044 | 87.902 | 276 | 41.56 | 11.77 |
| O | 2 | 1.680 | 43.127 | 56.929 | 87.835 | 275 | 41.30 | 11.69 |
| O | 2 | 1.673 | 43.762 | 57.436 | 88.148 | 283 | 42.46 | 12.05 |
| O | 2 | 1.680 | 46.063 | 58.800 | 88.950 | 305 | 45.56 | 12.96 |
| O | 2 | 1.680 | 43.672 | 57.135 | 87.969 | 278 | 41.77 | 11.85 |
| O | 2 | 1.710 | 45.718 | 58.180 | 88.464 | 290 | 44.15 | 12.41 |
| O | 2 | 1.685 | 45.352 | 58.194 | 88.576 | 295 | 44.18 | 12.54 |
| O | 2 | 1.703 | 42.873 | 56.042 | 87.186 | 255 | 39.28 | 10.96 |
| O | 2 | 1.693 | 42.383 | 56.464 | 87.563 | 267 | 40.24 | 11.39 |
| O | 2 | 1.677 | 43.058 | 57.056 | 87.966 | 279 | 41.59 | 11.84 |
| O | 2 | 1.677 | 42.500 | 56.763 | 87.806 | 275 | 40.92 | 11.66 |
| O | 2 | 1.915 | 42.628 | 54.344 | 85.928 | 218 | 35.42 | 9.53 |
| O | 2 | 1.907 | 42.511 | 54.622 | 86.128 | 224 | 36.05 | 9.75 |
| Zn | 2 | 1.945 | 16.495 | 41.898 | 79.171 | 170 | 1.82 | 0.47 |
| Zn | 2 | 1.915 | 17.393 | 42.270 | 79.373 | 191 | 2.03 | 0.53 |
| Zn | 2 | 1.925 | 17.616 | 42.252 | 79.359 | 190 | 2.02 | 0.53 |
| Zn | 2 | 1.907 | 17.489 | 42.261 | 79.367 | 191 | 2.03 | 0.53 |
| Zn | 2 | 1.936 | 16.281 | 41.851 | 79.146 | 167 | 1.79 | 0.46 |
| Zn | 2 | 1.917 | 17.254 | 42.045 | 79.247 | 178 | 1.90 | 0.49 |
| As | 2 | 1.675 | 31.789 | 50.728 | 84.308 | 844 | 6.09 | 1.72 |
| As | 2 | 1.677 | 31.349 | 50.401 | 84.094 | 816 | 5.92 | 1.67 |
| As | 2 | 1.660 | 31.041 | 50.398 | 84.108 | 818 | 5.92 | 1.67 |
| As | 2 | 1.673 | 31.198 | 50.398 | 84.098 | 816 | 5.92 | 1.67 |
| Ag | 2 | 2.354 | 8.014 | 39.463 | 77.902 | 59 | 0.24 | 0.06 |
| Ag | 2 | 2.293 | 7.711 | 39.447 | 77.895 | 58 | 0.24 | 0.06 |
| Ag | 2 | 2.327 | 7.231 | 39.388 | 77.865 | 53 | 0.22 | 0.05 |
| Ag | 2 | 2.374 | 7.293 | 39.345 | 77.842 | 49 | 0.20 | 0.05 |

## Limits

As a test, six supercells were drawn from the harmonic phonons' own distribution of displacements, with zero-point motion. This is the rms force that the harmonic constants miss in them, as a share of the whole, at the first of 100, 300 and 600 K where it passes 40%. The test's supercell is smaller than the phonons', and has harmonic constants of its own. A large share need not shift an element's mean frequency much.

| T (K) | All atoms of F2 | O | Zn | As | Ag |
| --- | --- | --- | --- | --- | --- |
| 300 | 26% | 26% | 31% | 21% | 56% |

The motion is harmonic, so the peaks are symmetric. These values have no error bar of their own. For these phonons DFT's structure of F2 was relaxed afresh in the learned potential, which changed it by 1.8% in volume and up to 0.41 Å in an atom's place. The phonons are those of the result, which can differ from the search's structure too. For Ag in F2 56% of the rms force isn't harmonic at 300 K, so that element's motion is rough from there. No separate long-range electric term is added to the phonons, so the splitting of longitudinal from transverse optical modes is missing at Γ and rough near it.
